# Thermal expansion and heat capacity: K2CrPdO5, polymorph S43

The nominal charges in K2CrPdO5 are K +1, Cr +6, Pd +2 and O -2.

The phonons here are calculated in the learned interatomic potential that was used for the structure search.

A harmonic crystal doesn't expand. A real one does because its frequencies change with strain, so that straining it can lower the phonons' free energy at the cost of some elastic energy. Two routes are taken. The first expands to first order about the static structure, which gives every direction. The second finds the least of the free energy over several volumes, which also gives the bulk modulus against temperature, but it keeps the static shape of the cell at each volume. Neither includes the change of frequency that the phonons' own amplitudes bring.

## Polymorph S43

The structure (P2_1/m, 36 atoms) was taken from DFT and relaxed again in the learned potential, since phonons need a structure at rest in the forces that are used. Its volume went from 15.037 to 15.276 Å³ per atom, a change of 1.6%, and the furthest that an atom moved within the cell was 0.062 Å. The conventional cell is then a = 7.228, b = 5.453 and c = 13.951 Å, with α = 90.0°, β = 90.3° and γ = 90.0°.

The force constants come from moving each of the 36 atoms of the primitive cell by ±0.02 Å along three axes, in a supercell of 2844 atoms whose shortest repeat is 36.9 Å. On a mesh of 12×8×4 wave vectors, which avoids Γ, the frequencies reach 29.17 THz and average 9.87 THz. The lowest is 0.30 THz, so none is imaginary.

The mesh's modes are spread as follows, per atom of the crystal. Each mode is divided among the elements by their shares of its kinetic energy.

| Frequency (THz) | All | O | K | Cr | Pd |
| --- | --- | --- | --- | --- | --- |
| 0.00 to 0.97 | 0.0129 | 0.0037 | 0.0030 | 0.0019 | 0.0043 |
| 0.97 to 1.94 | 0.1565 | 0.0665 | 0.0331 | 0.0158 | 0.0412 |
| 1.94 to 2.92 | 0.3019 | 0.1204 | 0.1050 | 0.0364 | 0.0402 |
| 2.92 to 3.89 | 0.3883 | 0.1081 | 0.2203 | 0.0258 | 0.0341 |
| 3.89 to 4.86 | 0.3523 | 0.1075 | 0.1744 | 0.0197 | 0.0506 |
| 4.86 to 5.83 | 0.2449 | 0.0917 | 0.0838 | 0.0179 | 0.0516 |
| 5.83 to 6.81 | 0.1296 | 0.0471 | 0.0262 | 0.0179 | 0.0385 |
| 6.81 to 7.78 | 0.1264 | 0.0617 | 0.0181 | 0.0108 | 0.0359 |
| 7.78 to 8.75 | 0.0278 | 0.0249 | 0.0004 | 0.0004 | 0.0021 |
| 8.75 to 9.72 | 0.0370 | 0.0319 | 0.0004 | 0.0007 | 0.0040 |
| 9.72 to 10.70 | 0.1944 | 0.1894 | 0.0004 | 0.0029 | 0.0018 |
| 10.70 to 11.67 | 0.1367 | 0.1135 | 0.0004 | 0.0215 | 0.0013 |
| 11.67 to 12.64 | 0.1939 | 0.1396 | 0.0009 | 0.0512 | 0.0022 |
| 12.64 to 13.61 | 0.0305 | 0.0212 | 0.0001 | 0.0087 | 0.0006 |
| 13.61 to 14.59 | 0.0278 | 0.0250 | 0.0000 | 0.0001 | 0.0027 |
| 14.59 to 15.56 | 0.0278 | 0.0244 | 0.0000 | 0.0000 | 0.0033 |
| 15.56 to 16.53 | 0.0370 | 0.0315 | 0.0000 | 0.0001 | 0.0055 |
| 16.53 to 17.50 | 0.0503 | 0.0436 | 0.0000 | 0.0001 | 0.0067 |
| 17.50 to 18.48 | 0.0725 | 0.0661 | 0.0000 | 0.0001 | 0.0063 |
| 18.48 to 19.45 | 0.0068 | 0.0063 | 0.0000 | 0.0000 | 0.0005 |
| 25.28 to 26.26 | 0.1111 | 0.1093 | 0.0000 | 0.0017 | 0.0001 |
| 26.26 to 27.23 | 0.0953 | 0.0669 | 0.0000 | 0.0284 | 0.0000 |
| 27.23 to 28.20 | 0.1658 | 0.1162 | 0.0001 | 0.0496 | 0.0000 |
| 28.20 to 29.17 | 0.0722 | 0.0504 | 0.0000 | 0.0218 | 0.0000 |

### Heat capacity and entropy

With x = hν/kT, a mode adds k·x²eˣ/(eˣ − 1)² to the heat capacity, k[x/(eˣ − 1) − ln(1 − e⁻ˣ)] to the entropy, and hν/2 + kT ln(1 − e⁻ˣ) to the free energy. These are averaged over the mesh, and given per atom. The mean square frequency is 167.04 THz², which corresponds to a Debye temperature of (h/k)·√(5⟨ν²⟩/3) = 801 K.

| T (K) | Free energy (meV) | Energy (meV) | Entropy (k) | Cv (k) | Cv (J/(g K)) |
| --- | --- | --- | --- | --- | --- |
| 0 | 61.21 | 61.21 | 0.0000 | 0.0000 | 0.0000 |
| 30 | 61.13 | 61.41 | 0.1092 | 0.2750 | 0.0650 |
| 40 | 60.99 | 61.73 | 0.2149 | 0.4703 | 0.1112 |
| 50 | 60.76 | 62.22 | 0.3405 | 0.6602 | 0.1560 |
| 75 | 59.65 | 64.09 | 0.6864 | 1.0524 | 0.2487 |
| 100 | 57.80 | 66.68 | 1.0310 | 1.3439 | 0.3176 |
| 125 | 55.22 | 69.83 | 1.3561 | 1.5696 | 0.3710 |
| 150 | 51.97 | 73.41 | 1.6588 | 1.7497 | 0.4135 |
| 200 | 43.63 | 81.57 | 2.2016 | 2.0205 | 0.4775 |
| 250 | 33.10 | 90.72 | 2.6745 | 2.2163 | 0.5238 |
| 300 | 20.66 | 100.60 | 3.0923 | 2.3644 | 0.5588 |
| 350 | 6.52 | 111.05 | 3.4657 | 2.4785 | 0.5858 |
| 400 | −9.15 | 121.92 | 3.8027 | 2.5673 | 0.6068 |
| 450 | −26.21 | 133.14 | 4.1093 | 2.6370 | 0.6233 |
| 500 | −44.53 | 144.63 | 4.3901 | 2.6923 | 0.6363 |
| 600 | −84.56 | 168.20 | 4.8885 | 2.7725 | 0.6553 |
| 700 | −128.59 | 192.33 | 5.3202 | 2.8260 | 0.6679 |
| 800 | −176.10 | 216.86 | 5.7001 | 2.8632 | 0.6767 |
| 900 | −226.71 | 241.65 | 6.0390 | 2.8898 | 0.6830 |
| 1000 | −280.09 | 266.64 | 6.3445 | 2.9095 | 0.6877 |

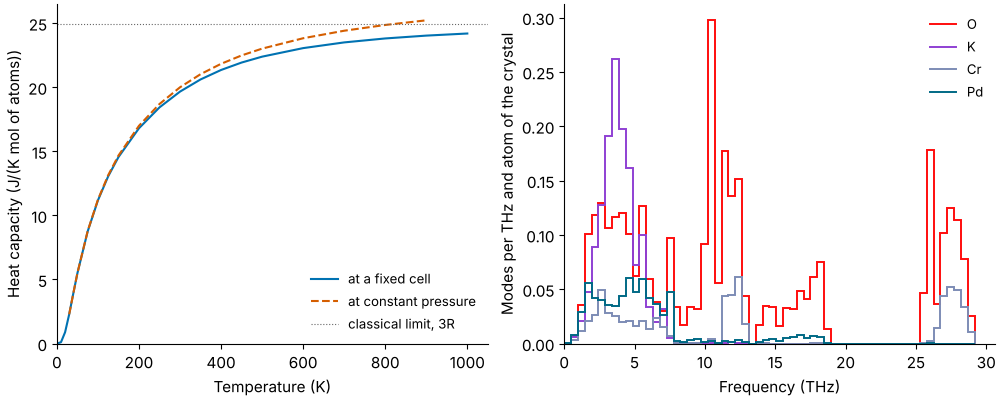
The lattice's heat capacity in S43 (left), and the density of the phonons from which it comes, divided among the elements by their shares of each mode's kinetic energy (right). The curve at constant pressure ends before the strain from warming passes 1.7% in the mean or 3% in one direction.

### Stiffness

The cell was strained by ±0.6% in each of the six Voigt directions, with shears as engineering strains, and its atoms were relaxed each time. x, y and z are the Cartesian axes in which the conventional cell's unit vectors are a = (1.000, 0.000, 0.000), b = (0.000, 1.000, 0.000), c = (−0.004, 0.000, 1.000). Stresses are in GPa, and positive in tension.

| Strain | xx | yy | zz | yz | xz | xy | Energy (meV/atom) | Largest shift (Å) |
| --- | --- | --- | --- | --- | --- | --- | --- | --- |
| +xx | 0.437 | 0.136 | 0.101 | 0.000 | −0.020 | 0.000 | 0.126 | 0.019 |
| −xx | −0.463 | −0.142 | −0.105 | 0.000 | 0.020 | 0.000 | 0.131 | 0.019 |
| +yy | 0.136 | 0.753 | 0.118 | 0.000 | 0.001 | 0.000 | 0.216 | 0.017 |
| −yy | −0.143 | −0.775 | −0.127 | 0.000 | −0.002 | 0.000 | 0.220 | 0.017 |
| +zz | 0.101 | 0.118 | 0.285 | 0.000 | −0.002 | 0.000 | 0.081 | 0.032 |
| −zz | −0.106 | −0.126 | −0.298 | 0.000 | 0.001 | 0.000 | 0.084 | 0.031 |
| +yz | 0.000 | 0.006 | −0.001 | 0.079 | 0.000 | 0.011 | 0.022 | 0.039 |
| −yz | 0.000 | 0.006 | −0.001 | −0.079 | 0.000 | −0.011 | 0.022 | 0.039 |
| +xz | −0.021 | 0.001 | −0.003 | 0.000 | 0.125 | 0.000 | 0.035 | 0.013 |
| −xz | 0.020 | −0.003 | 0.000 | 0.000 | −0.124 | 0.000 | 0.035 | 0.014 |
| +xy | −0.001 | 0.000 | 0.000 | 0.011 | 0.000 | 0.101 | 0.028 | 0.015 |
| −xy | −0.001 | 0.000 | 0.000 | −0.011 | 0.000 | −0.101 | 0.028 | 0.015 |

Each column of the stiffness is the difference between two such stresses over 0.012. So C₁₁ = (0.437 − (−0.463))/0.012 = 75.0 GPa. Making the matrix symmetric and giving it the relaxed structure's symmetry changes no entry by more than 0.1 GPa.

| C (GPa) | xx | yy | zz | yz | xz | xy |
| --- | --- | --- | --- | --- | --- | --- |
| xx | 75.0 | 23.2 | 17.2 | 0.0 | −3.4 | 0.0 |
| yy | 23.2 | 127.3 | 20.4 | 0.0 | 0.3 | 0.0 |
| zz | 17.2 | 20.4 | 48.5 | 0.0 | −0.2 | 0.0 |
| yz | 0.0 | 0.0 | 0.0 | 13.1 | 0.0 | 1.9 |
| xz | −3.4 | 0.3 | −0.2 | 0.0 | 20.7 | 0.0 |
| xy | 0.0 | 0.0 | 0.0 | 1.9 | 0.0 | 16.8 |

Its least eigenvalue is 12.3 GPa, so it resists every strain. Its inverse is the compliance S, and one over the sum of S's upper left nine entries is the static bulk modulus under even pressure, 35.3 GPa.

### Grüneisen parameters

The force constants were calculated again in each of the twelve strained cells. A mode with eigenvector e and angular frequency ω then has γᵢ = −⟨e|∂D/∂εᵢ|e⟩/(2ω²) = −∂ln ω/∂εᵢ, where D is the dynamical matrix, and its volume parameter is the mean of γ along x, y and z. The optical modes at Γ are these. Each tensor is given the relaxed structure's symmetry, since a supercell can have less. Modes within 0.005 THz share their mean. No separate long-range electric term is added to the phonons, so the splitting of longitudinal from transverse optical modes is missing at Γ and rough near it.

| Mode | THz | Mostly | γ xx | γ yy | γ zz | γ volume |
| --- | --- | --- | --- | --- | --- | --- |
| 4 | 1.02 | O 43% | 0.42 | −7.27 | 1.09 | −1.92 |
| 5 | 1.20 | Pd 42% | 1.99 | 0.30 | 2.18 | 1.49 |
| 6 | 1.67 | O 66% | −0.38 | −7.45 | −0.60 | −2.81 |
| 7 | 1.80 | Pd 50% | 1.83 | 2.02 | 3.09 | 2.31 |
| 8 | 1.89 | O 64% | 0.56 | −0.59 | −0.87 | −0.30 |
| 9 | 1.95 | O 34% | 0.80 | 1.21 | 1.46 | 1.15 |
| 10 | 1.97 | O 75% | 1.54 | −6.48 | 0.80 | −1.38 |
| 11 | 2.17 | O 35% | 2.21 | 1.72 | −0.66 | 1.09 |
| 12 | 2.28 | O 71% | 1.95 | −2.76 | 1.18 | 0.12 |
| 13 | 2.30 | O 53% | 2.08 | 1.40 | 0.60 | 1.36 |
| 14 | 2.31 | K 42% | 0.49 | −0.63 | −0.58 | −0.24 |
| 15 | 2.41 | O 47% | −1.78 | −0.20 | 1.54 | −0.15 |
| 16 | 2.50 | K 60% | 2.74 | 1.43 | 0.40 | 1.52 |
| 17 | 2.53 | K 47% | 2.98 | 0.55 | 0.81 | 1.45 |
| 18 | 2.63 | K 85% | 3.32 | 1.78 | −0.29 | 1.60 |
| 19 | 2.69 | O 39% | 1.18 | 0.92 | 1.97 | 1.36 |
| 20 | 2.80 | O 55% | −2.64 | −0.80 | −0.48 | −1.31 |
| 21 | 3.03 | O 49% | 0.93 | 1.11 | 2.05 | 1.36 |
| 22 | 3.15 | O 50% | 2.02 | 0.69 | 2.64 | 1.78 |
| 23 | 3.18 | O 74% | 2.80 | 2.95 | 3.41 | 3.05 |
| 24 | 3.27 | K 66% | 1.66 | 1.57 | 2.12 | 1.78 |
| 25 | 3.43 | K 45% | 1.86 | 1.80 | 1.67 | 1.78 |
| 26 | 3.53 | K 86% | 0.88 | 3.49 | 2.78 | 2.38 |
| 27 | 3.53 | K 86% | 0.75 | 3.37 | 2.83 | 2.32 |
| 28 | 3.58 | K 52% | 0.20 | 4.33 | 3.11 | 2.55 |
| 29 | 3.73 | K 66% | 0.65 | 3.76 | 1.33 | 1.92 |
| 30 | 3.75 | O 57% | 0.30 | 2.34 | 1.81 | 1.48 |
| 31 | 3.78 | K 82% | 1.73 | 2.22 | 1.67 | 1.87 |
| 32 | 3.82 | K 83% | 3.74 | 2.73 | 0.79 | 2.42 |
| 33 | 3.85 | K 60% | 0.86 | 3.20 | 1.34 | 1.80 |
| 34 | 3.87 | K 60% | 1.03 | 3.30 | 1.99 | 2.11 |
| 35 | 4.00 | K 73% | 3.28 | 0.92 | 0.05 | 1.41 |
| 36 | 4.07 | K 73% | 3.31 | 2.10 | 1.00 | 2.14 |
| 37 | 4.23 | K 60% | 2.43 | 0.94 | 1.07 | 1.48 |
| 38 | 4.24 | O 75% | 1.95 | 2.27 | 1.59 | 1.94 |
| 39 | 4.33 | K 54% | 1.35 | 1.34 | 1.75 | 1.48 |
| 40 | 4.50 | K 50% | 2.31 | 1.34 | 2.21 | 1.95 |
| 41 | 4.52 | O 77% | 2.46 | 2.31 | 1.61 | 2.13 |
| 42 | 4.63 | K 54% | 0.39 | 0.18 | 1.25 | 0.61 |
| 43 | 4.65 | K 74% | 1.18 | 3.93 | 0.14 | 1.75 |
| 44 | 4.76 | K 69% | 1.34 | 4.34 | 0.39 | 2.02 |
| 45 | 4.86 | K 40% | 1.54 | 0.90 | 1.21 | 1.21 |
| 46 | 4.86 | Pd 46% | 1.54 | 0.90 | 1.21 | 1.21 |
| 47 | 5.10 | K 67% | −0.16 | −0.16 | 1.62 | 0.43 |
| 48 | 5.13 | Pd 39% | 1.04 | 0.11 | 1.02 | 0.73 |
| 49 | 5.20 | O 60% | 0.57 | 1.86 | 0.69 | 1.04 |
| 50 | 5.32 | K 61% | 2.23 | 0.18 | 1.98 | 1.46 |
| 51 | 5.47 | O 38% | 1.46 | 1.42 | 1.08 | 1.32 |
| 52 | 5.47 | O 36% | 1.46 | 1.42 | 1.08 | 1.32 |
| 53 | 5.60 | K 34% | 1.15 | 0.63 | 2.55 | 1.44 |
| 54 | 5.65 | O 35% | 1.19 | 1.28 | 1.99 | 1.49 |
| 55 | 6.54 | O 34% | 0.49 | 1.08 | 0.93 | 0.84 |
| 56 | 6.56 | O 34% | 0.64 | 1.19 | 1.03 | 0.95 |
| 57 | 7.30 | O 86% | 0.62 | −0.47 | 1.47 | 0.54 |
| 58 | 7.31 | O 58% | 2.66 | 0.28 | 1.37 | 1.44 |
| 59 | 7.31 | O 58% | 2.66 | 0.28 | 1.37 | 1.44 |
| 60 | 7.33 | K 43% | 4.65 | 1.02 | 1.37 | 2.35 |
| 61 | 7.50 | Pd 69% | 0.32 | 0.37 | 0.18 | 0.29 |
| 62 | 7.55 | Pd 67% | 0.41 | 0.51 | 0.24 | 0.39 |
| 63 | 9.44 | O 84% | 0.35 | 1.05 | 0.76 | 0.72 |
| 64 | 9.57 | O 84% | 0.37 | 0.99 | 0.74 | 0.70 |
| 65 | 10.07 | O 98% | 0.53 | 0.46 | 0.04 | 0.35 |
| 66 | 10.17 | O 98% | 0.60 | 0.43 | 0.10 | 0.38 |
| 67 | 10.27 | O 99% | −0.07 | 0.14 | 0.30 | 0.12 |
| 68 | 10.30 | O 99% | 0.02 | 0.16 | 0.37 | 0.19 |
| 69 | 10.53 | O 98% | 0.20 | 0.60 | 0.05 | 0.28 |
| 70 | 10.60 | O 96% | 0.23 | 0.46 | 0.01 | 0.24 |
| 71 | 10.88 | O 97% | 0.55 | 0.55 | 0.46 | 0.52 |
| 72 | 10.91 | O 97% | 0.54 | 0.70 | 0.29 | 0.51 |
| 73 | 11.51 | O 75% | 0.16 | 0.77 | 0.09 | 0.34 |
| 74 | 11.58 | O 83% | 0.27 | 0.64 | 0.13 | 0.35 |
| 75 | 11.61 | O 80% | 0.20 | 0.75 | 0.08 | 0.35 |
| 76 | 11.65 | O 80% | 0.30 | 0.61 | 0.20 | 0.37 |
| 77 | 12.00 | O 71% | 0.27 | 0.34 | 0.15 | 0.25 |
| 78 | 12.18 | O 73% | 0.29 | 0.33 | 0.16 | 0.26 |
| 79 | 12.22 | O 67% | −0.04 | 0.11 | −0.13 | −0.02 |
| 80 | 12.28 | O 77% | 0.54 | 0.25 | 0.21 | 0.33 |
| 81 | 12.32 | O 78% | 0.53 | 0.11 | 0.21 | 0.29 |
| 82 | 12.38 | O 68% | 0.00 | 0.14 | −0.06 | 0.03 |
| 83 | 12.43 | O 67% | 0.12 | 0.23 | 0.20 | 0.18 |
| 84 | 12.59 | O 69% | 0.18 | 0.30 | 0.18 | 0.22 |
| 85 | 13.98 | O 90% | 0.34 | 1.14 | 0.08 | 0.52 |
| 86 | 14.00 | O 90% | 0.34 | 1.13 | 0.10 | 0.52 |
| 87 | 16.65 | O 84% | 0.12 | 1.06 | 0.16 | 0.44 |
| 88 | 16.65 | O 84% | 0.12 | 1.06 | 0.16 | 0.44 |
| 89 | 16.92 | O 88% | 0.46 | 1.62 | −0.15 | 0.64 |
| 90 | 16.92 | O 88% | 0.46 | 1.62 | −0.15 | 0.64 |
| 91 | 18.45 | O 93% | 0.34 | 1.68 | −0.09 | 0.64 |
| 92 | 18.57 | O 93% | 0.35 | 1.70 | −0.12 | 0.64 |
| 93 | 25.90 | O 98% | 0.20 | 0.33 | 0.06 | 0.20 |
| 94 | 25.98 | O 98% | 0.23 | 0.42 | 0.07 | 0.24 |
| 95 | 26.09 | O 99% | 0.16 | 0.50 | 0.16 | 0.27 |
| 96 | 26.12 | O 99% | 0.19 | 0.48 | 0.12 | 0.26 |
| 97 | 26.37 | O 70% | 0.12 | 0.64 | 0.14 | 0.30 |
| 98 | 26.55 | O 70% | 0.16 | 0.65 | 0.15 | 0.32 |
| 99 | 27.18 | O 70% | 0.26 | 0.37 | 0.20 | 0.28 |
| 100 | 27.29 | O 71% | 0.16 | 0.51 | 0.03 | 0.23 |
| 101 | 27.29 | O 69% | 0.26 | 0.38 | 0.11 | 0.25 |
| 102 | 27.29 | O 71% | 0.26 | 0.38 | 0.11 | 0.25 |
| 103 | 27.42 | O 70% | 0.31 | 0.33 | 0.12 | 0.25 |
| 104 | 27.55 | O 70% | 0.14 | 0.30 | 0.04 | 0.16 |
| 105 | 28.17 | O 69% | 0.82 | 0.28 | 0.04 | 0.38 |
| 106 | 28.21 | O 69% | 0.21 | 0.28 | 0.16 | 0.22 |
| 107 | 28.35 | O 69% | 0.63 | 0.36 | 0.14 | 0.38 |
| 108 | 28.95 | O 70% | 0.08 | 0.17 | 0.11 | 0.12 |

Over the whole mesh, with the branches numbered by frequency at each wave vector:

| Branch | Range (THz) | Mean γ | Its standard deviation | Heat capacity at 300 K (k) | Mostly |
| --- | --- | --- | --- | --- | --- |
| 1 | 0.30 to 1.59 | −0.06 | 1.56 | 0.997 | O 42% |
| 2 | 0.39 to 1.62 | 1.12 | 0.86 | 0.996 | O 39% |
| 3 | 0.57 to 1.85 | 0.53 | 0.65 | 0.995 | O 39% |
| 4 | 0.97 to 1.92 | 0.67 | 0.73 | 0.995 | O 37% |
| 5 | 1.07 to 2.06 | 0.74 | 1.00 | 0.994 | O 43% |
| 6 | 1.52 to 2.13 | 0.73 | 0.97 | 0.992 | O 48% |
| 7 | 1.60 to 2.26 | 0.73 | 0.88 | 0.991 | O 40% |
| 8 | 1.73 to 2.32 | 0.66 | 0.77 | 0.991 | O 42% |
| 9 | 1.77 to 2.45 | 0.85 | 0.74 | 0.990 | O 46% |
| 10 | 1.85 to 2.50 | 0.93 | 0.69 | 0.989 | O 44% |
| 11 | 2.02 to 2.74 | 0.71 | 0.52 | 0.988 | O 43% |
| 12 | 2.07 to 2.76 | 0.76 | 0.46 | 0.987 | O 42% |
| 13 | 2.24 to 2.87 | 1.09 | 0.45 | 0.986 | K 38% |
| 14 | 2.34 to 2.90 | 1.16 | 0.45 | 0.985 | K 38% |
| 15 | 2.41 to 2.96 | 1.18 | 0.46 | 0.984 | K 37% |
| 16 | 2.49 to 2.98 | 1.40 | 0.46 | 0.984 | K 42% |
| 17 | 2.54 to 3.08 | 1.53 | 0.64 | 0.983 | K 47% |
| 18 | 2.64 to 3.14 | 1.50 | 0.56 | 0.982 | K 44% |
| 19 | 2.70 to 3.21 | 1.64 | 0.45 | 0.981 | K 53% |
| 20 | 2.77 to 3.26 | 1.56 | 0.51 | 0.980 | K 49% |
| 21 | 3.04 to 3.34 | 1.86 | 0.27 | 0.978 | K 57% |
| 22 | 3.13 to 3.41 | 1.89 | 0.36 | 0.977 | K 52% |
| 23 | 3.16 to 3.52 | 1.85 | 0.37 | 0.976 | K 51% |
| 24 | 3.24 to 3.57 | 1.93 | 0.41 | 0.976 | K 56% |
| 25 | 3.33 to 3.61 | 1.93 | 0.33 | 0.974 | K 61% |
| 26 | 3.40 to 3.67 | 2.05 | 0.37 | 0.974 | K 63% |
| 27 | 3.43 to 3.75 | 1.90 | 0.46 | 0.973 | K 60% |
| 28 | 3.48 to 3.81 | 1.84 | 0.37 | 0.972 | K 58% |
| 29 | 3.63 to 3.83 | 1.82 | 0.25 | 0.971 | K 60% |
| 30 | 3.66 to 3.90 | 1.83 | 0.28 | 0.970 | K 59% |
| 31 | 3.74 to 4.00 | 1.78 | 0.26 | 0.969 | K 59% |
| 32 | 3.79 to 4.07 | 1.78 | 0.22 | 0.968 | K 57% |
| 33 | 3.86 to 4.21 | 1.72 | 0.30 | 0.966 | K 56% |
| 34 | 3.87 to 4.27 | 1.67 | 0.32 | 0.965 | K 52% |
| 35 | 3.99 to 4.36 | 1.64 | 0.20 | 0.964 | K 51% |
| 36 | 4.09 to 4.38 | 1.73 | 0.26 | 0.963 | K 51% |
| 37 | 4.17 to 4.47 | 1.64 | 0.22 | 0.961 | K 45% |
| 38 | 4.26 to 4.51 | 1.63 | 0.24 | 0.960 | K 45% |
| 39 | 4.33 to 4.57 | 1.52 | 0.23 | 0.959 | K 42% |
| 40 | 4.40 to 4.62 | 1.63 | 0.25 | 0.958 | K 47% |
| 41 | 4.46 to 4.72 | 1.65 | 0.19 | 0.956 | K 51% |
| 42 | 4.56 to 4.78 | 1.62 | 0.20 | 0.955 | K 49% |
| 43 | 4.61 to 5.33 | 1.25 | 0.33 | 0.951 | K 51% |
| 44 | 4.67 to 5.37 | 1.28 | 0.40 | 0.950 | K 48% |
| 45 | 4.76 to 5.45 | 1.07 | 0.19 | 0.948 | O 35% |
| 46 | 4.86 to 5.54 | 1.02 | 0.18 | 0.947 | O 36% |
| 47 | 4.98 to 5.63 | 1.25 | 0.27 | 0.943 | K 46% |
| 48 | 5.10 to 5.69 | 1.00 | 0.39 | 0.941 | K 47% |
| 49 | 5.23 to 5.75 | 1.17 | 0.26 | 0.938 | O 43% |
| 50 | 5.33 to 5.79 | 1.21 | 0.24 | 0.937 | O 42% |
| 51 | 5.38 to 5.82 | 1.26 | 0.17 | 0.935 | O 45% |
| 52 | 5.51 to 5.88 | 1.24 | 0.18 | 0.933 | O 39% |
| 53 | 5.62 to 6.12 | 1.33 | 0.34 | 0.930 | O 40% |
| 54 | 5.66 to 6.18 | 1.30 | 0.28 | 0.928 | O 40% |
| 55 | 6.15 to 6.54 | 1.04 | 0.23 | 0.919 | O 38% |
| 56 | 6.17 to 6.62 | 1.03 | 0.24 | 0.918 | O 36% |
| 57 | 6.44 to 7.30 | 1.59 | 0.47 | 0.907 | O 29% |
| 58 | 6.50 to 7.30 | 1.59 | 0.41 | 0.905 | K 29% |
| 59 | 6.58 to 7.38 | 1.07 | 0.69 | 0.897 | O 48% |
| 60 | 6.60 to 7.39 | 1.10 | 0.67 | 0.896 | O 47% |
| 61 | 7.45 to 7.84 | 0.60 | 0.16 | 0.886 | O 66% |
| 62 | 7.46 to 7.89 | 0.62 | 0.15 | 0.885 | O 66% |
| 63 | 8.13 to 9.54 | 0.75 | 0.03 | 0.845 | O 87% |
| 64 | 8.18 to 9.57 | 0.75 | 0.04 | 0.844 | O 87% |
| 65 | 10.03 to 10.20 | 0.28 | 0.08 | 0.808 | O 96% |
| 66 | 10.04 to 10.28 | 0.28 | 0.09 | 0.805 | O 97% |
| 67 | 10.25 to 10.36 | 0.27 | 0.08 | 0.801 | O 98% |
| 68 | 10.29 to 10.38 | 0.27 | 0.10 | 0.800 | O 98% |
| 69 | 10.37 to 10.52 | 0.23 | 0.03 | 0.797 | O 98% |
| 70 | 10.40 to 10.60 | 0.21 | 0.03 | 0.796 | O 97% |
| 71 | 10.54 to 10.87 | 0.45 | 0.05 | 0.788 | O 98% |
| 72 | 10.55 to 10.94 | 0.44 | 0.06 | 0.787 | O 97% |
| 73 | 11.18 to 11.52 | 0.28 | 0.04 | 0.766 | O 83% |
| 74 | 11.20 to 11.57 | 0.29 | 0.05 | 0.764 | O 82% |
| 75 | 11.41 to 11.65 | 0.35 | 0.01 | 0.760 | O 77% |
| 76 | 11.43 to 11.71 | 0.37 | 0.02 | 0.758 | O 75% |
| 77 | 11.93 to 12.08 | 0.23 | 0.02 | 0.742 | O 73% |
| 78 | 11.93 to 12.18 | 0.24 | 0.02 | 0.740 | O 75% |
| 79 | 11.99 to 12.24 | 0.24 | 0.06 | 0.738 | O 74% |
| 80 | 12.00 to 12.28 | 0.26 | 0.04 | 0.737 | O 75% |
| 81 | 12.24 to 12.55 | 0.06 | 0.07 | 0.727 | O 69% |
| 82 | 12.38 to 12.56 | 0.06 | 0.01 | 0.725 | O 69% |
| 83 | 12.44 to 12.72 | 0.20 | 0.02 | 0.721 | O 69% |
| 84 | 12.60 to 12.73 | 0.23 | 0.00 | 0.718 | O 69% |
| 85 | 13.98 to 15.31 | 0.51 | 0.01 | 0.648 | O 89% |
| 86 | 13.99 to 15.32 | 0.51 | 0.01 | 0.648 | O 89% |
| 87 | 15.63 to 16.79 | 0.48 | 0.01 | 0.586 | O 85% |
| 88 | 15.64 to 16.85 | 0.49 | 0.01 | 0.585 | O 85% |
| 89 | 16.94 to 17.77 | 0.60 | 0.01 | 0.545 | O 89% |
| 90 | 16.97 to 17.81 | 0.59 | 0.01 | 0.543 | O 89% |
| 91 | 17.91 to 18.51 | 0.63 | 0.01 | 0.515 | O 92% |
| 92 | 17.91 to 18.56 | 0.64 | 0.01 | 0.514 | O 92% |
| 93 | 25.64 to 25.91 | 0.20 | 0.01 | 0.284 | O 98% |
| 94 | 25.65 to 25.99 | 0.20 | 0.02 | 0.283 | O 98% |
| 95 | 25.81 to 26.10 | 0.26 | 0.01 | 0.280 | O 99% |
| 96 | 25.82 to 26.12 | 0.26 | 0.01 | 0.280 | O 98% |
| 97 | 26.38 to 26.94 | 0.28 | 0.02 | 0.262 | O 71% |
| 98 | 26.55 to 27.04 | 0.28 | 0.03 | 0.259 | O 70% |
| 99 | 27.14 to 27.27 | 0.22 | 0.03 | 0.251 | O 70% |
| 100 | 27.18 to 27.29 | 0.22 | 0.03 | 0.250 | O 70% |
| 101 | 27.26 to 27.44 | 0.27 | 0.03 | 0.248 | O 70% |
| 102 | 27.31 to 27.61 | 0.29 | 0.03 | 0.245 | O 71% |
| 103 | 27.39 to 27.95 | 0.23 | 0.02 | 0.239 | O 71% |
| 104 | 27.64 to 28.15 | 0.26 | 0.05 | 0.235 | O 70% |
| 105 | 28.02 to 28.22 | 0.21 | 0.06 | 0.230 | O 69% |
| 106 | 28.06 to 28.33 | 0.31 | 0.06 | 0.228 | O 69% |
| 107 | 28.20 to 28.84 | 0.32 | 0.05 | 0.224 | O 70% |
| 108 | 28.28 to 29.17 | 0.28 | 0.08 | 0.219 | O 70% |

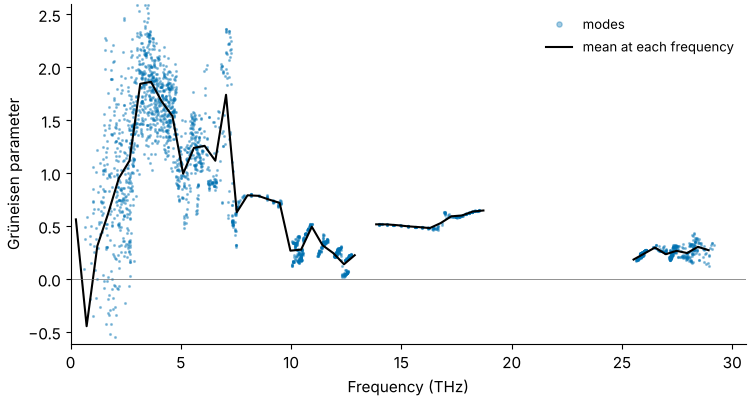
The volume Grüneisen parameters of 2,500 modes of S43 picked at random from the mesh, of which 24 lie outside the plot. A positive one softens as the crystal swells. Modes with a negative one hold 2.4% of the heat capacity at 300 K.

### Expansion to first order

Warming at a fixed cell builds up a thermal pressure, positive in compression, whose slope with temperature is Σ c·γᵢ/V over the modes, where c is a mode's heat capacity. Letting the cell yield turns that into α = S·Σ c·γ/V. At 300 K, Cv = 2.3644 k per atom and V = 15.276 Å³ per atom, so Cv/V = 2.1370 MPa/K.

| Direction | γ, weighted by heat capacity | Thermal pressure's slope (MPa/K) | α (10⁻⁶/K) |
| --- | --- | --- | --- |
| xx | 1.038 | 2.219 | 19.95 |
| yy | 1.152 | 2.461 | 11.43 |
| zz | 0.875 | 1.869 | 26.66 |
| yz | 0.000 | 0.000 | 0.00 |
| xz | −0.031 | −0.066 | 0.18 |
| xy | 0.000 | 0.000 | 0.00 |

The first three add up to a volume coefficient of 58.0×10⁻⁶/K, and the shears are engineering strains. The tensor's principal values are 11.4, 19.9, 26.7×10⁻⁶/K. Zero-point motion alone swells the static cell by 0.87% in volume. The heat capacity at constant pressure adds T·V·α·C·α, which is 0.0406 k per atom at 300 K.

| T (K) | γ = αBV/Cv | α along a (10⁻⁶/K) | along b | along c | α volume | Volume over the static one (%) | Cp (J/(K mol of atoms)) |
| --- | --- | --- | --- | --- | --- | --- | --- |
| 30 | 1.001 | 2.82 | 0.47 | 3.75 | 7.04 | 0.871 | 2.287 |
| 40 | 1.118 | 4.94 | 1.72 | 6.79 | 13.46 | 0.881 | 3.913 |
| 50 | 1.176 | 7.04 | 3.00 | 9.83 | 19.87 | 0.898 | 5.495 |
| 75 | 1.210 | 11.24 | 5.47 | 15.87 | 32.59 | 0.965 | 8.776 |
| 100 | 1.184 | 13.98 | 7.02 | 19.73 | 40.72 | 1.057 | 11.228 |
| 125 | 1.144 | 15.76 | 8.06 | 22.14 | 45.96 | 1.166 | 13.137 |
| 150 | 1.105 | 16.97 | 8.85 | 23.67 | 49.50 | 1.286 | 14.669 |
| 200 | 1.041 | 18.47 | 10.01 | 25.37 | 53.86 | 1.545 | 16.992 |
| 250 | 0.994 | 19.36 | 10.83 | 26.20 | 56.39 | 1.821 | 18.692 |
| 300 | 0.959 | 19.95 | 11.43 | 26.66 | 58.03 | 2.108 | 19.996 |
| 350 | 0.933 | 20.36 | 11.88 | 26.93 | 59.17 | 2.401 | 21.017 |
| 400 | 0.913 | 20.67 | 12.22 | 27.10 | 59.99 | 2.699 | 21.828 |
| 450 | 0.898 | 20.90 | 12.48 | 27.22 | 60.60 | 3.000 | 22.480 |
| 500 | 0.886 | 21.08 | 12.68 | 27.31 | 61.07 | 3.305 | 23.012 |
| 600 | 0.870 | 21.34 | 12.97 | 27.41 | 61.72 | 3.919 | 23.821 |
| 700 | 0.859 | 21.50 | 13.16 | 27.48 | 62.15 | 4.538 | 24.408 |
| 800 | 0.852 | 21.62 | 13.29 | 27.52 | 62.43 | 5.161 | 24.858 |
| 900 | 0.847 | 21.70 | 13.39 | 27.55 | 62.64 | 5.787 | 25.219 |

Under 30 K the mesh is too coarse for the few modes that count. By 1000 K the strain from warming has passed 1.7% in the mean or 3% in one direction, and a theory of first order gives no value.

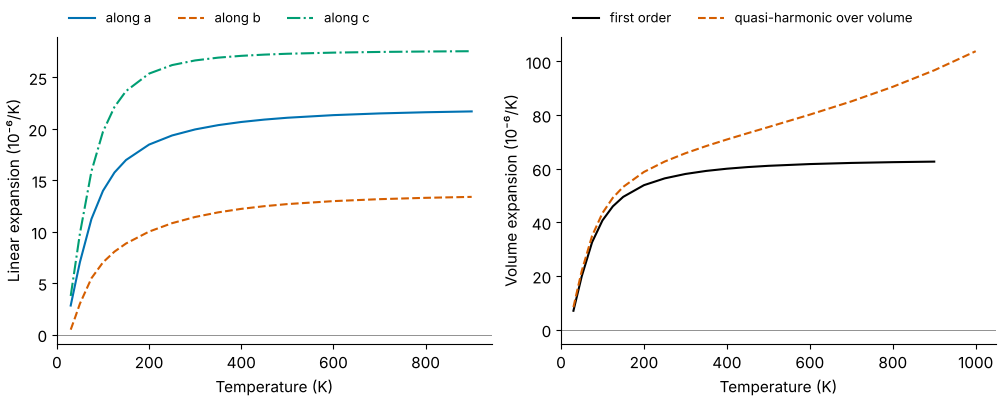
The coefficients of thermal expansion of S43, along the conventional cell's axes to first order (left) and of its volume (right). The first-order curves end before the strain from warming passes 1.7% in the mean or 3% in one direction. The quasi-harmonic curve ends where its least free energy leaves the volumes in the fit, or at 1,000 K.

### The quasi-harmonic approximation over volume

At each of these volumes the cell's shape and the atoms were relaxed in the static potential, and the phonons were calculated again. Energies are in meV per atom, the static one being measured from the static minimum.

| Change (%) | Volume (Å³/atom) | Static energy | Static pressure (GPa) | Lowest mode (THz) | Mean (THz) | Phonons' free energy at 0 K | 300 K | 600 K | 900 K | In the fit |
| --- | --- | --- | --- | --- | --- | --- | --- | --- | --- | --- |
| −3.5 | 14.741 | 2.24 | 1.400 | 0.31 | 10.045 | 62.31 | 23.33 | −79.61 | −219.41 | yes |
| −2.0 | 14.970 | 0.70 | 0.756 | 0.32 | 9.965 | 61.82 | 22.13 | −81.83 | −222.68 | yes |
| −1.0 | 15.123 | 0.17 | 0.365 | 0.30 | 9.914 | 61.50 | 21.37 | −83.23 | −224.75 | yes |
| 0.0 | 15.276 | 0.00 | 0.000 | 0.31 | 9.866 | 61.21 | 20.66 | −84.56 | −226.71 | yes |
| 1.0 | 15.428 | 0.16 | −0.341 | 0.30 | 9.820 | 60.92 | 19.95 | −85.89 | −228.68 | yes |
| 2.0 | 15.581 | 0.64 | −0.662 | 0.30 | 9.775 | 60.64 | 19.25 | −87.19 | −230.59 | yes |
| 3.5 | 15.810 | 1.91 | −1.101 | 0.30 | 9.711 | 60.24 | 18.22 | −89.12 | −233.46 | yes |
| 5.0 | 16.039 | 3.77 | −1.488 | 0.30 | 9.650 | 59.86 | 17.14 | −91.16 | −236.47 | yes |
| 7.0 | 16.345 | 7.02 | −1.896 | 0.28 | 9.580 | 59.43 | 15.78 | −93.75 | −240.32 | yes |
| 9.5 | 16.727 | 11.46 | −2.084 | 0.26 | 9.538 | 59.17 | 14.56 | −96.15 | −243.91 | yes |

The static energy is fitted by a third-order Birch–Murnaghan curve, which gives the calculated pressures within 0.12 GPa, and the phonons' free energy by a parabola, which misses it at 300 K by at most 0.150 meV per atom. Their sum F is least at the equilibrium volume. There B = V·∂²F/∂V², α = (∂s/∂V)/B with s the entropy, and Cp = Cv + T·V·B·α².

| T (K) | Volume (Å³/atom) | B (GPa) | α volume (10⁻⁶/K) | The same to first order | Cp (J/(K mol of atoms)) |
| --- | --- | --- | --- | --- | --- |
| 0 | 15.3908 | 35.9 | 0.0 | 0.0 | 0.000 |
| 50 | 15.3963 | 35.6 | 21.9 | 19.9 | 5.585 |
| 75 | 15.4077 | 35.3 | 35.0 | 32.6 | 8.875 |
| 100 | 15.4226 | 34.9 | 43.5 | 40.7 | 11.322 |
| 125 | 15.4405 | 34.5 | 49.2 | 46.0 | 13.226 |
| 150 | 15.4603 | 34.1 | 53.2 | 49.5 | 14.755 |
| 200 | 15.5040 | 33.2 | 58.8 | 53.9 | 17.078 |
| 250 | 15.5512 | 32.4 | 62.7 | 56.4 | 18.784 |
| 300 | 15.6013 | 31.5 | 65.8 | 58.0 | 20.098 |
| 350 | 15.6539 | 30.6 | 68.4 | 59.2 | 21.132 |
| 400 | 15.7086 | 29.7 | 70.9 | 60.0 | 21.959 |
| 450 | 15.7651 | 28.8 | 73.2 | 60.6 | 22.631 |
| 500 | 15.8237 | 27.9 | 75.5 | 61.1 | 23.186 |
| 600 | 15.9473 | 26.0 | 80.2 | 61.7 | 24.055 |
| 700 | 16.0794 | 24.2 | 85.1 | 62.1 | 24.719 |
| 800 | 16.2214 | 22.4 | 90.5 | 62.4 | 25.269 |
| 900 | 16.3738 | 20.5 | 96.7 | 62.6 | 25.757 |
| 1000 | 16.5386 | 18.7 | 103.8 | none | 26.219 |

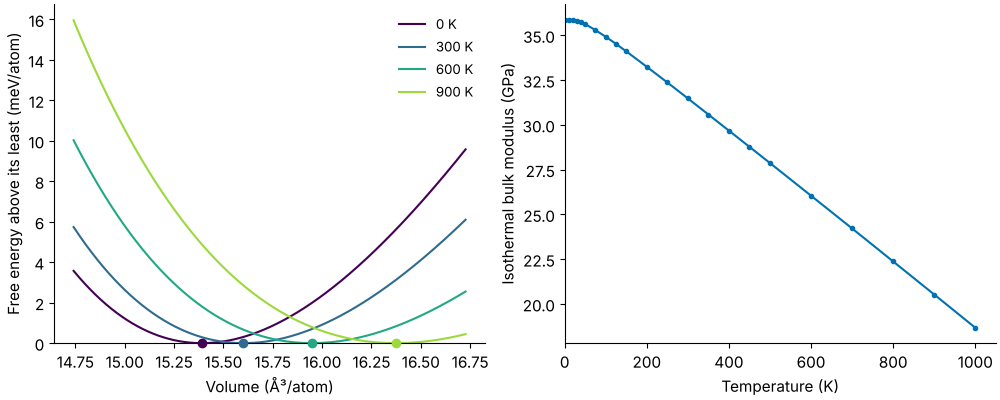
The fitted quasi-harmonic free energy of S43 against volume, each curve measured from its own lowest value, with a dot on each minimum that lies inside the range (left). The bulk modulus is the curvature at the minimum (right).

### Error bars

The first-order calculation was repeated with a supercell of 1260 atoms, a mesh of 8×6×4 and strains of ±1.0%. Its lowest mode is 0.39 THz. At 300 K the two runs give the following.

| Run | α along a (10⁻⁶/K) | along b | along c | α volume | γ = αBV/Cv | Static B (GPa) | Cp (J/(K mol of atoms)) | Entropy (J/(K mol of atoms)) |
| --- | --- | --- | --- | --- | --- | --- | --- | --- |
| Main | 19.95 | 11.43 | 26.66 | 58.03 | 0.96 | 35.31 | 20.00 | 25.71 |
| Repeated | 20.00 | 11.18 | 27.25 | 58.43 | 0.97 | 35.33 | 20.00 | 25.71 |

The fit over volume was repeated without an outer volume.

| Fit | B (GPa) | α volume (10⁻⁶/K) |
| --- | --- | --- |
| All volumes | 31.48 | 65.76 |
| Without the largest | 31.61 | 66.29 |

The potential was tested against r²SCAN+rVV10 in a cell of 36 atoms of S43, at rest and with every atom moved at random by about 0.06 Å along each axis, one way and then the opposite way. The part of the forces that changes sign is harmonic, and the part that keeps its sign is anharmonic.

| Part | DFT's rms force (eV/Å) | The potential's over DFT's, by least squares | Rms miss |
| --- | --- | --- | --- |
| Harmonic | 2.3515 | 0.99 | 2% |
| Anharmonic | 0.9219 | 0.98 | 2% |

Scaling each set of constants to match DFT gives a further row. The expansion goes as the cubic constants over the square of the harmonic ones, γ as their plain ratio, B as the harmonic ones, and the entropy as −1.5R times their logarithm.

| Value | Source | Arithmetic | Change |
| --- | --- | --- | --- |
| Volume expansion, first order (10⁻⁶/K) | supercell, mesh and strain | 58.43 − 58.03 | 0.40 |
| Volume expansion, first order (10⁻⁶/K) | the two theories | 65.76 − 58.03 | 7.73 |
| Volume expansion, first order (10⁻⁶/K) | the potential against DFT | 58.03 × (0.99²/0.98 − 1) | 0.01 |
| Volume expansion, quasi-harmonic over volume (10⁻⁶/K) | the two theories | 58.03 − 65.76 | −7.73 |
| Volume expansion, quasi-harmonic over volume (10⁻⁶/K) | the fit's range | 66.29 − 65.76 | 0.53 |
| Volume expansion, quasi-harmonic over volume (10⁻⁶/K) | the potential against DFT | 65.76 × (0.99²/0.98 − 1) | 0.01 |
| Grüneisen parameter, αBV/Cv | supercell, mesh and strain | 0.97 − 0.96 | 0.01 |
| Grüneisen parameter, αBV/Cv | the two theories | 7.73 × 0.0165, which is BV/Cv in 10⁶ K | 0.13 |
| Grüneisen parameter, αBV/Cv | the potential against DFT | 0.96 × (0.99/0.98 − 1) | 0.01 |
| Cp (J/(K mol of atoms)) | supercell, mesh and strain | 20.00 − 20.00 | 0.00 |
| Cp (J/(K mol of atoms)) | the expansion's bar | 2 × 7.74/58.03 × 0.34, which is Cp − Cv | 0.09 |
| Vibrational entropy (J/(K mol of atoms)) | supercell, mesh and strain | 25.71 − 25.71 | 0.00 |
| Vibrational entropy (J/(K mol of atoms)) | the potential against DFT | 1.5R × ln 0.99 | −0.13 |
| Static bulk modulus (GPa) | supercell, mesh and strain | 35.33 − 35.31 | 0.02 |
| Static bulk modulus (GPa) | the potential against DFT | 35.31 × (1/0.99 − 1) | 0.36 |
| Bulk modulus, quasi-harmonic over volume (GPa) | the fit's range | 31.61 − 31.48 | 0.13 |
| Bulk modulus, quasi-harmonic over volume (GPa) | the potential against DFT | 31.48 × (1/0.99 − 1) | 0.32 |

A value's bar is the root of the sum of the squares of its changes, and at least one in the last place that is printed.

## The polymorph's values

| At 300 K | Value | Error bar | The bar covers |
| --- | --- | --- | --- |
| Volume expansion, first order (10⁻⁶/K) | 58.0 | ±7.7 | supercell, mesh and strain; the two theories; the potential against DFT |
| Volume expansion, quasi-harmonic over volume (10⁻⁶/K) | 65.8 | ±7.7 | the two theories; the fit's range; the potential against DFT |
| Grüneisen parameter, αBV/Cv | 0.96 | ±0.13 | supercell, mesh and strain; the two theories; the potential against DFT |
| Cp (J/(K mol of atoms)) | 20.00 | ±0.09 | supercell, mesh and strain; the expansion's bar |
| Vibrational entropy (J/(K mol of atoms)) | 25.71 | ±0.13 | supercell, mesh and strain; the potential against DFT |
| Static bulk modulus (GPa) | 35.3 | ±0.4 | supercell, mesh and strain; the potential against DFT |
| Bulk modulus, quasi-harmonic over volume (GPa) | 31.5 | ±0.3 | the fit's range; the potential against DFT |
| Cp (J/(g K)) | 0.568 | ±0.003 | supercell, mesh and strain; the expansion's bar |
| Debye temperature of the hot limit, from the mean square frequency (K) | 801 | not calculated | nothing |

The linear expansion of S43 at 300 K, to first order and in 10⁻⁶/K, is:

| Run | Along a | Along b | Along c | Least principal value | Middle | Greatest |
| --- | --- | --- | --- | --- | --- | --- |
| Main | 19.9 | 11.4 | 26.7 | 11.4 | 19.9 | 26.7 |
| Repeated with other settings | 20.0 | 11.2 | 27.2 | 11.2 | 20.0 | 27.2 |

As a test, six supercells were drawn from the harmonic phonons' own distribution of displacements, with zero-point motion. This is the rms force that the harmonic constants miss in them, as a share of the whole, at the first of 100, 300 and 600 K where it passes 40%. The test's supercell is smaller than the phonons', and has harmonic constants of its own. A large share need not shift an element's mean frequency much.

| T (K) | All atoms of S43 | O | K | Cr | Pd |
| --- | --- | --- | --- | --- | --- |
| 300 | 33% | 39% | 41% | 25% | 23% |
| 600 | 50% | 58% | 56% | 38% | 29% |

No bar covers anharmonicity beyond the quasi-harmonic level or the functional's error. The test against DFT enters only as overall ratios of the forces in a fixed cell, and strains nothing, so the potential's error can be far over these bars, most of all in the bulk modulus. In S43 50% of the rms force at 600 K isn't harmonic, so its values at that temperature and above are rough. For K in S43 41% of the rms force isn't harmonic at 300 K, so that element's motion is rough from there. No separate long-range electric term is added to the phonons, so the splitting of longitudinal from transverse optical modes is missing at Γ and rough near it. Values above room temperature assume that the phase survives.


The route over volume fits a parabola to the phonons' free energy and entropy. On the same volumes, other polynomials give:
| T (K) | Fit | Volume expansion (10⁻⁶/K) | Bulk modulus (GPa) |
| --- | --- | --- | --- |
| 900 | Parabola, as above | 96.7 | 20.5 |
| 900 | Cubic | 76.0 | 25.7 |
| 900 | Quartic | 53.2 | 37.5 |
So these quasi-harmonic values hang on the fit's order, which no bar covers. The higher orders also follow the noise more, so they
  don't replace the parabola's.